# Thermal expansion and heat capacity: ZnSb12O19, polymorph S1

The nominal charges in ZnSb12O19 are Zn +2, Sb +3 and O -2.

The phonons here are calculated in the learned interatomic potential that was used for the structure search.

A harmonic crystal doesn't expand. A real one does because its frequencies change with strain, so that straining it can lower the phonons' free energy at the cost of some elastic energy. Two routes are taken. The first expands to first order about the static structure, which gives every direction. The second finds the least of the free energy over several volumes, which also gives the bulk modulus against temperature, but it keeps the static shape of the cell at each volume. Neither includes the change of frequency that the phonons' own amplitudes bring.

Polymorph S1's values are those of ordering S1 (P1, 64 atoms) alone. It stands for 100% of the weight at 300 K, which is its own and that of any other orderings that weren't calculated and are assigned to it. It is periodic, so disorder among the sites isn't included.

## Polymorph S1

The ordering (P1, 64 atoms) was taken from DFT and relaxed again in the learned potential, since phonons need a structure at rest in the forces that are used. Its volume went from 16.829 to 16.701 Å³ per atom, a change of −0.8%, and the furthest that an atom moved within the cell was 0.037 Å. The conventional cell is then a = 9.593, b = 9.875 and c = 12.532 Å, with α = 68.5°, β = 75.4° and γ = 84.8°.

The force constants come from moving each of the 64 atoms of the primitive cell by ±0.02 Å along three axes, in a supercell of 2496 atoms whose shortest repeat is 36.4 Å. On a mesh of 6×6×6 wave vectors, which avoids Γ, the frequencies reach 24.30 THz and average 9.53 THz. The lowest is 0.15 THz, so none is imaginary.

The mesh's modes are spread as follows, per atom of the crystal. Each mode is divided among the elements by their shares of its kinetic energy.

| Frequency (THz) | All | O | Zn | Sb |
| --- | --- | --- | --- | --- |
| 0.00 to 0.81 | 0.0163 | 0.0026 | 0.0005 | 0.0132 |
| 0.81 to 1.62 | 0.1567 | 0.0235 | 0.0042 | 0.1290 |
| 1.62 to 2.43 | 0.2185 | 0.0367 | 0.0071 | 0.1746 |
| 2.43 to 3.24 | 0.1988 | 0.0503 | 0.0085 | 0.1399 |
| 3.24 to 4.05 | 0.1881 | 0.0563 | 0.0109 | 0.1209 |
| 4.05 to 4.86 | 0.2060 | 0.0696 | 0.0106 | 0.1258 |
| 4.86 to 5.67 | 0.1881 | 0.0753 | 0.0107 | 0.1021 |
| 5.67 to 6.48 | 0.1713 | 0.0738 | 0.0125 | 0.0849 |
| 6.48 to 7.29 | 0.1308 | 0.0666 | 0.0098 | 0.0544 |
| 7.29 to 8.10 | 0.1198 | 0.0769 | 0.0050 | 0.0379 |
| 8.10 to 8.91 | 0.1084 | 0.0783 | 0.0029 | 0.0272 |
| 8.91 to 9.72 | 0.0893 | 0.0726 | 0.0017 | 0.0150 |
| 9.72 to 10.53 | 0.0509 | 0.0421 | 0.0009 | 0.0080 |
| 10.53 to 11.34 | 0.0634 | 0.0513 | 0.0023 | 0.0098 |
| 11.34 to 12.15 | 0.0667 | 0.0564 | 0.0011 | 0.0092 |
| 12.15 to 12.96 | 0.1045 | 0.0899 | 0.0020 | 0.0125 |
| 12.96 to 13.77 | 0.0757 | 0.0680 | 0.0006 | 0.0071 |
| 13.77 to 14.58 | 0.0822 | 0.0747 | 0.0003 | 0.0071 |
| 14.58 to 15.39 | 0.0893 | 0.0807 | 0.0002 | 0.0083 |
| 15.39 to 16.20 | 0.0681 | 0.0632 | 0.0001 | 0.0048 |
| 16.20 to 17.01 | 0.0444 | 0.0412 | 0.0001 | 0.0031 |
| 17.01 to 17.82 | 0.0761 | 0.0717 | 0.0001 | 0.0043 |
| 17.82 to 18.63 | 0.0600 | 0.0568 | 0.0001 | 0.0032 |
| 18.63 to 19.44 | 0.0524 | 0.0494 | 0.0001 | 0.0029 |
| 19.44 to 20.25 | 0.0757 | 0.0717 | 0.0002 | 0.0037 |
| 20.25 to 21.06 | 0.0606 | 0.0573 | 0.0003 | 0.0030 |
| 21.06 to 21.87 | 0.0699 | 0.0659 | 0.0004 | 0.0036 |
| 21.87 to 22.68 | 0.0745 | 0.0703 | 0.0002 | 0.0041 |
| 22.68 to 23.49 | 0.0612 | 0.0575 | 0.0001 | 0.0035 |
| 23.49 to 24.30 | 0.0326 | 0.0307 | 0.0000 | 0.0019 |

### Heat capacity and entropy

With x = hν/kT, a mode adds k·x²eˣ/(eˣ − 1)² to the heat capacity, k[x/(eˣ − 1) − ln(1 − e⁻ˣ)] to the entropy, and hν/2 + kT ln(1 − e⁻ˣ) to the free energy. These are averaged over the mesh, and given per atom. The mean square frequency is 135.36 THz², which corresponds to a Debye temperature of (h/k)·√(5⟨ν²⟩/3) = 721 K.

| T (K) | Free energy (meV) | Energy (meV) | Entropy (k) | Cv (k) | Cv (J/(g K)) |
| --- | --- | --- | --- | --- | --- |
| 0 | 59.09 | 59.09 | 0.0000 | 0.0000 | 0.0000 |
| 30 | 58.98 | 59.36 | 0.1487 | 0.3047 | 0.0443 |
| 40 | 58.80 | 59.69 | 0.2584 | 0.4657 | 0.0677 |
| 50 | 58.53 | 60.16 | 0.3792 | 0.6210 | 0.0903 |
| 75 | 57.37 | 61.88 | 0.6980 | 0.9629 | 0.1400 |
| 100 | 55.52 | 64.26 | 1.0143 | 1.2400 | 0.1802 |
| 125 | 53.01 | 67.19 | 1.3165 | 1.4702 | 0.2137 |
| 150 | 49.86 | 70.57 | 1.6023 | 1.6666 | 0.2422 |
| 200 | 41.81 | 78.47 | 2.1272 | 1.9820 | 0.2881 |
| 250 | 31.61 | 87.54 | 2.5958 | 2.2151 | 0.3220 |
| 300 | 19.51 | 97.47 | 3.0156 | 2.3858 | 0.3468 |
| 350 | 5.69 | 108.03 | 3.3933 | 2.5112 | 0.3650 |
| 400 | −9.68 | 119.06 | 3.7350 | 2.6043 | 0.3785 |
| 450 | −26.45 | 130.44 | 4.0459 | 2.6745 | 0.3887 |
| 500 | −44.51 | 142.08 | 4.3306 | 2.7284 | 0.3966 |
| 600 | −84.06 | 165.94 | 4.8353 | 2.8037 | 0.4075 |
| 700 | −127.65 | 190.33 | 5.2714 | 2.8521 | 0.4146 |
| 800 | −174.76 | 215.06 | 5.6545 | 2.8849 | 0.4193 |
| 900 | −224.98 | 240.02 | 5.9957 | 2.9080 | 0.4227 |
| 1000 | −277.99 | 265.16 | 6.3030 | 2.9248 | 0.4251 |

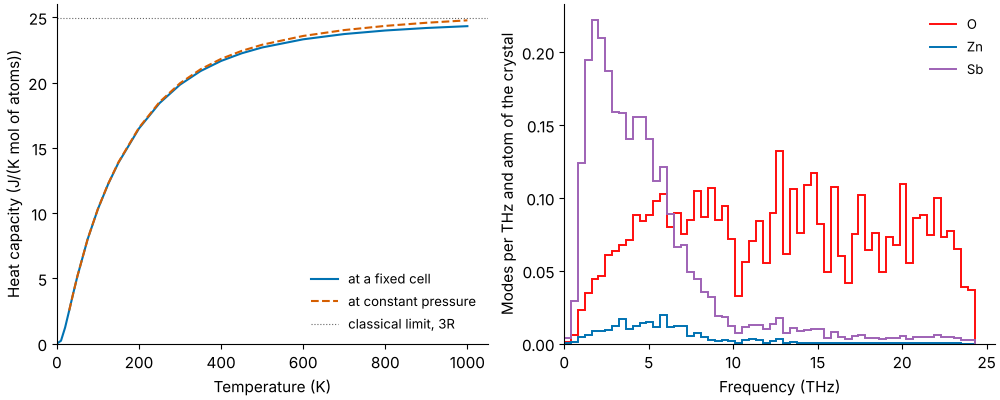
The lattice's heat capacity in S1 (left), and the density of the phonons from which it comes, divided among the elements by their shares of each mode's kinetic energy (right).

### Stiffness

The cell was strained by ±0.6% in each of the six Voigt directions, with shears as engineering strains, and its atoms were relaxed each time. x, y and z are the Cartesian axes in which the conventional cell's unit vectors are a = (1.000, 0.000, 0.000), b = (0.090, 0.996, 0.000), c = (0.252, 0.345, 0.904). Stresses are in GPa, and positive in tension.

| Strain | xx | yy | zz | yz | xz | xy | Energy (meV/atom) | Largest shift (Å) |
| --- | --- | --- | --- | --- | --- | --- | --- | --- |
| +xx | 0.434 | 0.084 | 0.072 | 0.024 | 0.011 | 0.021 | 0.138 | 0.023 |
| −xx | −0.451 | −0.089 | −0.079 | −0.027 | −0.010 | −0.023 | 0.141 | 0.024 |
| +yy | 0.085 | 0.375 | 0.056 | −0.039 | 0.012 | −0.006 | 0.120 | 0.024 |
| −yy | −0.088 | −0.402 | −0.062 | 0.042 | −0.013 | 0.007 | 0.126 | 0.023 |
| +zz | 0.074 | 0.058 | 0.247 | −0.025 | 0.020 | −0.016 | 0.079 | 0.028 |
| −zz | −0.078 | −0.060 | −0.263 | 0.027 | −0.022 | 0.017 | 0.083 | 0.029 |
| +yz | 0.025 | −0.041 | −0.027 | 0.126 | −0.008 | 0.012 | 0.041 | 0.014 |
| −yz | −0.026 | 0.039 | 0.025 | −0.126 | 0.008 | −0.013 | 0.041 | 0.014 |
| +xz | 0.010 | 0.012 | 0.020 | −0.008 | 0.131 | 0.003 | 0.042 | 0.012 |
| −xz | −0.012 | −0.013 | −0.022 | 0.008 | −0.134 | −0.003 | 0.043 | 0.012 |
| +xy | 0.021 | −0.007 | −0.017 | 0.012 | 0.003 | 0.119 | 0.038 | 0.014 |
| −xy | −0.023 | 0.005 | 0.016 | −0.013 | −0.003 | −0.120 | 0.039 | 0.013 |

Each column of the stiffness is the difference between two such stresses over 0.012. So C₁₁ = (0.434 − (−0.451))/0.012 = 73.8 GPa. Making the matrix symmetric and giving it the relaxed structure's symmetry changes no entry by more than 0.1 GPa.

| C (GPa) | xx | yy | zz | yz | xz | xy |
| --- | --- | --- | --- | --- | --- | --- |
| xx | 73.8 | 14.4 | 12.6 | 4.2 | 1.8 | 3.7 |
| yy | 14.4 | 64.8 | 9.8 | −6.7 | 2.1 | −1.1 |
| zz | 12.6 | 9.8 | 42.5 | −4.4 | 3.5 | −2.7 |
| yz | 4.2 | −6.7 | −4.4 | 21.0 | −1.3 | 2.1 |
| xz | 1.8 | 2.1 | 3.5 | −1.3 | 22.1 | 0.5 |
| xy | 3.7 | −1.1 | −2.7 | 2.1 | 0.5 | 19.9 |

Its least eigenvalue is 17.6 GPa, so it resists every strain. Its inverse is the compliance S, and one over the sum of S's upper left nine entries is the static bulk modulus under even pressure, 25.7 GPa.

### Grüneisen parameters

The force constants were calculated again in each of the twelve strained cells. A mode with eigenvector e and angular frequency ω then has γᵢ = −⟨e|∂D/∂εᵢ|e⟩/(2ω²) = −∂ln ω/∂εᵢ, where D is the dynamical matrix, and its volume parameter is the mean of γ along x, y and z. The optical modes at Γ are these. Modes within 0.005 THz share their mean. No separate long-range electric term is added to the phonons, so the splitting of longitudinal from transverse optical modes is missing at Γ and rough near it.

| Mode | THz | Mostly | γ xx | γ yy | γ zz | γ volume |
| --- | --- | --- | --- | --- | --- | --- |
| 4 | 1.11 | Sb 80% | 1.10 | −0.32 | 0.89 | 0.56 |
| 5 | 1.16 | Sb 81% | 1.28 | 1.06 | 1.19 | 1.18 |
| 6 | 1.24 | Sb 85% | 1.42 | −0.12 | 1.71 | 1.00 |
| 7 | 1.30 | Sb 83% | 1.16 | 1.01 | 0.55 | 0.90 |
| 8 | 1.34 | Sb 86% | 0.22 | 0.74 | 1.33 | 0.76 |
| 9 | 1.43 | Sb 80% | 0.51 | 0.73 | 0.38 | 0.54 |
| 10 | 1.50 | Sb 84% | 0.16 | 0.15 | 1.90 | 0.74 |
| 11 | 1.52 | Sb 86% | 0.64 | −0.21 | 0.72 | 0.38 |
| 12 | 1.59 | Sb 84% | 1.40 | 0.86 | 1.29 | 1.19 |
| 13 | 1.68 | Sb 79% | 1.64 | 0.72 | 0.92 | 1.09 |
| 14 | 1.74 | Sb 84% | 0.92 | −0.31 | 0.69 | 0.44 |
| 15 | 1.81 | Sb 83% | 1.73 | 0.63 | 0.91 | 1.09 |
| 16 | 1.87 | Sb 83% | 1.75 | 0.33 | 1.26 | 1.11 |
| 17 | 1.89 | Sb 78% | 0.71 | 1.23 | 1.40 | 1.12 |
| 18 | 1.94 | Sb 78% | 1.28 | −0.44 | 0.71 | 0.52 |
| 19 | 2.05 | Sb 76% | 0.50 | 1.25 | 1.15 | 0.96 |
| 20 | 2.10 | Sb 85% | 1.09 | −0.04 | 2.42 | 1.16 |
| 21 | 2.13 | Sb 79% | 1.27 | 0.98 | 1.77 | 1.34 |
| 22 | 2.17 | Sb 82% | 1.47 | 0.89 | 1.01 | 1.13 |
| 23 | 2.31 | Sb 79% | 1.49 | 1.05 | 0.73 | 1.09 |
| 24 | 2.34 | Sb 76% | 0.31 | 0.63 | 1.32 | 0.76 |
| 25 | 2.46 | Sb 78% | 0.58 | 0.75 | 0.89 | 0.74 |
| 26 | 2.51 | Sb 80% | 0.59 | 0.77 | 1.02 | 0.79 |
| 27 | 2.57 | Sb 74% | 0.55 | 1.44 | 1.34 | 1.11 |
| 28 | 2.60 | Sb 78% | 0.91 | 0.70 | 1.03 | 0.88 |
| 29 | 2.67 | Sb 79% | 0.97 | 1.02 | 1.16 | 1.05 |
| 30 | 2.75 | Sb 76% | 0.63 | 0.70 | 1.36 | 0.90 |
| 31 | 2.76 | Sb 65% | 0.30 | 0.65 | 0.67 | 0.54 |
| 32 | 2.84 | Sb 63% | 0.47 | −0.09 | 0.86 | 0.41 |
| 33 | 2.93 | Sb 65% | 0.27 | 0.98 | 0.64 | 0.63 |
| 34 | 2.95 | Sb 70% | 0.70 | 0.86 | 0.70 | 0.75 |
| 35 | 3.04 | Sb 65% | 0.74 | 0.68 | 0.58 | 0.66 |
| 36 | 3.07 | Sb 64% | 0.40 | 0.97 | 0.53 | 0.63 |
| 37 | 3.12 | Sb 58% | 0.69 | 0.90 | 0.68 | 0.76 |
| 38 | 3.21 | Sb 63% | 0.66 | 0.66 | 0.83 | 0.72 |
| 39 | 3.24 | Sb 68% | 0.31 | 0.39 | 0.95 | 0.55 |
| 40 | 3.34 | Sb 67% | 0.25 | 0.46 | 0.88 | 0.53 |
| 41 | 3.38 | Sb 54% | 0.16 | 0.66 | 0.59 | 0.47 |
| 42 | 3.39 | Sb 65% | 0.85 | 0.84 | 0.73 | 0.81 |
| 43 | 3.47 | Sb 72% | 0.46 | 0.59 | 0.52 | 0.53 |
| 44 | 3.60 | Sb 65% | 0.96 | 0.46 | 0.58 | 0.66 |
| 45 | 3.62 | Sb 66% | 0.70 | 0.59 | 0.62 | 0.64 |
| 46 | 3.74 | Sb 55% | 0.97 | 0.60 | 0.88 | 0.82 |
| 47 | 3.83 | Sb 65% | 0.83 | 0.46 | 0.67 | 0.65 |
| 48 | 3.93 | Sb 68% | 0.56 | 0.40 | 0.54 | 0.50 |
| 49 | 3.95 | Sb 68% | 0.59 | 0.32 | 0.59 | 0.50 |
| 50 | 3.98 | Sb 65% | 0.81 | 0.40 | 0.64 | 0.62 |
| 51 | 4.08 | Sb 61% | 1.01 | 0.66 | 0.88 | 0.85 |
| 52 | 4.20 | Sb 59% | 0.74 | 0.32 | 0.77 | 0.61 |
| 53 | 4.24 | Sb 56% | 0.61 | 0.15 | 0.36 | 0.37 |
| 54 | 4.28 | Sb 66% | 0.49 | 0.37 | 0.44 | 0.44 |
| 55 | 4.32 | Sb 55% | 0.35 | 0.55 | 0.74 | 0.54 |
| 56 | 4.40 | Sb 59% | 0.58 | 0.54 | 0.38 | 0.50 |
| 57 | 4.45 | Sb 59% | 0.39 | 0.02 | 0.22 | 0.21 |
| 58 | 4.55 | Sb 66% | 0.47 | 0.37 | 0.53 | 0.46 |
| 59 | 4.61 | Sb 62% | 0.72 | 0.44 | 0.57 | 0.58 |
| 60 | 4.69 | Sb 60% | 0.68 | 0.27 | 0.27 | 0.41 |
| 61 | 4.71 | Sb 58% | 0.36 | 0.41 | 0.42 | 0.40 |
| 62 | 4.77 | Sb 65% | 0.61 | 0.44 | 0.55 | 0.54 |
| 63 | 4.82 | Sb 65% | 0.90 | 0.54 | 0.65 | 0.70 |
| 64 | 4.87 | Sb 66% | 0.58 | 0.28 | 0.49 | 0.45 |
| 65 | 5.02 | Sb 64% | 0.42 | 0.43 | 0.39 | 0.42 |
| 66 | 5.06 | Sb 53% | 0.58 | 0.11 | 0.46 | 0.38 |
| 67 | 5.08 | Sb 58% | 0.53 | 0.63 | 0.66 | 0.61 |
| 68 | 5.15 | Sb 54% | 0.29 | 0.45 | 0.22 | 0.32 |
| 69 | 5.19 | Sb 66% | 0.54 | 0.49 | 0.40 | 0.48 |
| 70 | 5.22 | Sb 49% | 0.66 | 0.26 | 0.34 | 0.42 |
| 71 | 5.28 | Sb 51% | 0.50 | 0.40 | 0.69 | 0.53 |
| 72 | 5.38 | O 60% | 0.61 | 0.39 | 0.62 | 0.54 |
| 73 | 5.48 | Sb 52% | 0.52 | 0.40 | 0.45 | 0.46 |
| 74 | 5.54 | O 49% | 0.38 | 0.06 | 0.42 | 0.29 |
| 75 | 5.59 | Sb 55% | 0.01 | 0.26 | 0.26 | 0.18 |
| 76 | 5.68 | Sb 49% | 0.61 | 0.24 | 0.16 | 0.34 |
| 77 | 5.76 | Sb 57% | 0.21 | −0.03 | 0.33 | 0.17 |
| 78 | 5.79 | O 39% | 0.53 | 0.45 | −0.07 | 0.30 |
| 79 | 5.91 | O 48% | 0.22 | 0.27 | 0.45 | 0.31 |
| 80 | 5.95 | Sb 46% | 0.36 | 0.58 | 0.54 | 0.49 |
| 81 | 6.03 | Sb 57% | 0.05 | 0.25 | 0.15 | 0.15 |
| 82 | 6.09 | Sb 51% | 0.42 | 0.26 | 0.65 | 0.44 |
| 83 | 6.10 | Sb 60% | 0.39 | 0.07 | 0.38 | 0.28 |
| 84 | 6.33 | Sb 56% | 0.61 | 0.32 | 0.59 | 0.51 |
| 85 | 6.36 | O 48% | 0.49 | 0.49 | 0.36 | 0.44 |
| 86 | 6.45 | O 49% | 0.43 | 0.33 | 0.20 | 0.32 |
| 87 | 6.55 | O 61% | 0.33 | 0.16 | 0.36 | 0.28 |
| 88 | 6.64 | O 54% | 0.53 | 0.18 | 0.21 | 0.31 |
| 89 | 6.67 | O 53% | 0.32 | 0.19 | 0.51 | 0.34 |
| 90 | 6.77 | O 58% | 0.56 | 0.42 | 0.34 | 0.44 |
| 91 | 6.90 | O 59% | 0.39 | 0.16 | 0.45 | 0.33 |
| 92 | 6.95 | Sb 48% | 0.54 | 0.17 | 0.29 | 0.33 |
| 93 | 7.06 | O 55% | 0.32 | 0.42 | 0.31 | 0.35 |
| 94 | 7.14 | Sb 68% | 0.31 | 0.22 | 0.30 | 0.28 |
| 95 | 7.26 | Sb 51% | 0.50 | −0.03 | 0.41 | 0.29 |
| 96 | 7.40 | O 52% | 0.29 | 0.37 | 0.19 | 0.28 |
| 97 | 7.55 | O 75% | 0.16 | −0.19 | −0.31 | −0.12 |
| 98 | 7.58 | O 63% | 0.34 | 0.19 | 0.26 | 0.26 |
| 99 | 7.74 | O 66% | −0.02 | −0.17 | −0.03 | −0.07 |
| 100 | 7.84 | O 68% | 0.10 | 0.08 | −0.06 | 0.04 |
| 101 | 7.88 | O 67% | 0.55 | 0.37 | 0.27 | 0.39 |
| 102 | 8.11 | O 64% | 0.17 | 0.12 | 0.07 | 0.12 |
| 103 | 8.17 | O 71% | 0.25 | 0.15 | 0.29 | 0.23 |
| 104 | 8.20 | O 75% | 0.80 | 0.23 | 0.21 | 0.41 |
| 105 | 8.34 | O 70% | 0.27 | 0.34 | 0.11 | 0.24 |
| 106 | 8.51 | O 67% | 0.28 | 0.30 | 0.25 | 0.28 |
| 107 | 8.58 | O 78% | −0.02 | 0.26 | −0.01 | 0.08 |
| 108 | 8.63 | O 76% | 0.60 | 0.35 | 0.03 | 0.33 |
| 109 | 8.69 | O 78% | 0.08 | 0.10 | 0.21 | 0.13 |
| 110 | 8.85 | O 78% | 0.41 | 0.26 | 0.20 | 0.29 |
| 111 | 9.14 | O 80% | 0.45 | 0.45 | 0.39 | 0.43 |
| 112 | 9.29 | O 83% | 0.45 | 0.45 | 0.24 | 0.38 |
| 113 | 9.45 | O 79% | 0.28 | 0.52 | 0.20 | 0.33 |
| 114 | 9.53 | O 84% | 0.55 | 0.28 | 0.21 | 0.35 |
| 115 | 9.64 | O 81% | 0.31 | 0.73 | 0.43 | 0.49 |
| 116 | 9.90 | O 85% | 0.63 | 0.39 | 0.39 | 0.47 |
| 117 | 9.97 | O 85% | 0.52 | 0.55 | 0.24 | 0.44 |
| 118 | 10.26 | O 77% | 0.28 | 0.21 | 0.14 | 0.21 |
| 119 | 10.52 | O 80% | 0.33 | 0.32 | 0.24 | 0.30 |
| 120 | 10.83 | O 77% | 0.60 | 0.35 | 0.23 | 0.39 |
| 121 | 11.05 | O 82% | 0.56 | 0.22 | 0.46 | 0.41 |
| 122 | 11.22 | O 80% | 0.06 | 0.46 | 0.28 | 0.27 |
| 123 | 11.38 | O 85% | 0.37 | 0.38 | 0.22 | 0.33 |
| 124 | 11.53 | O 85% | 0.43 | 0.29 | 0.18 | 0.30 |
| 125 | 11.61 | O 85% | 0.63 | 0.66 | 0.34 | 0.55 |
| 126 | 12.00 | O 83% | 0.09 | 0.69 | 0.10 | 0.29 |
| 127 | 12.18 | O 84% | 0.58 | 0.44 | 0.16 | 0.39 |
| 128 | 12.20 | O 86% | 0.33 | 0.36 | 0.24 | 0.31 |
| 129 | 12.42 | O 86% | 0.44 | 0.25 | 0.10 | 0.26 |
| 130 | 12.52 | O 84% | 0.59 | 0.82 | 0.42 | 0.61 |
| 131 | 12.59 | O 87% | 0.49 | 0.64 | 0.24 | 0.46 |
| 132 | 12.79 | O 87% | 0.48 | 0.60 | 0.25 | 0.44 |
| 133 | 12.93 | O 87% | 0.29 | 0.41 | 0.29 | 0.33 |
| 134 | 13.10 | O 89% | 0.32 | 0.43 | 0.49 | 0.41 |
| 135 | 13.27 | O 89% | 0.58 | 0.46 | 0.44 | 0.49 |
| 136 | 13.48 | O 89% | 0.51 | 0.62 | 0.49 | 0.54 |
| 137 | 13.58 | O 90% | 0.67 | 0.44 | 0.31 | 0.47 |
| 138 | 13.75 | O 91% | 0.38 | 0.72 | 0.28 | 0.46 |
| 139 | 13.97 | O 92% | 0.32 | 0.36 | 0.19 | 0.29 |
| 140 | 14.12 | O 90% | 0.22 | 0.57 | 0.29 | 0.36 |
| 141 | 14.24 | O 91% | 0.69 | 0.43 | 0.48 | 0.53 |
| 142 | 14.33 | O 92% | 0.83 | 0.38 | 0.25 | 0.48 |
| 143 | 14.44 | O 91% | 0.44 | 0.38 | 0.25 | 0.35 |
| 144 | 14.59 | O 92% | 0.71 | 0.46 | 0.09 | 0.42 |
| 145 | 14.69 | O 92% | 0.39 | 0.46 | 0.20 | 0.35 |
| 146 | 14.86 | O 92% | 0.38 | 0.45 | −0.10 | 0.25 |
| 147 | 14.95 | O 90% | 0.29 | 0.41 | 0.28 | 0.33 |
| 148 | 15.03 | O 88% | 0.25 | 0.40 | 0.34 | 0.33 |
| 149 | 15.32 | O 88% | 0.32 | 0.18 | 0.19 | 0.23 |
| 150 | 15.63 | O 93% | 0.15 | 0.41 | 0.15 | 0.24 |
| 151 | 15.75 | O 94% | 0.07 | 0.14 | −0.14 | 0.02 |
| 152 | 15.94 | O 92% | −0.05 | 0.09 | 0.24 | 0.09 |
| 153 | 16.12 | O 93% | 0.37 | 0.32 | 0.19 | 0.29 |
| 154 | 16.21 | O 93% | 0.37 | 0.29 | 0.23 | 0.30 |
| 155 | 16.23 | O 92% | −0.08 | 0.07 | −0.06 | −0.02 |
| 156 | 16.65 | O 93% | 0.20 | 0.49 | 0.05 | 0.25 |
| 157 | 17.11 | O 92% | 0.03 | 0.15 | 0.04 | 0.07 |
| 158 | 17.27 | O 95% | 0.12 | 0.30 | 0.04 | 0.15 |
| 159 | 17.51 | O 95% | 0.21 | 0.27 | 0.01 | 0.16 |
| 160 | 17.57 | O 96% | 0.38 | 0.24 | 0.25 | 0.29 |
| 161 | 17.60 | O 93% | 0.20 | 0.30 | 0.17 | 0.22 |
| 162 | 17.92 | O 95% | 0.32 | 0.30 | 0.02 | 0.21 |
| 163 | 18.08 | O 94% | 0.35 | 0.23 | 0.04 | 0.21 |
| 164 | 18.21 | O 95% | 0.51 | 0.46 | 0.27 | 0.42 |
| 165 | 18.54 | O 95% | 0.48 | 0.30 | 0.09 | 0.29 |
| 166 | 18.77 | O 94% | 0.61 | 0.19 | 0.15 | 0.32 |
| 167 | 18.98 | O 95% | 0.44 | 0.41 | 0.13 | 0.33 |
| 168 | 19.30 | O 95% | 0.50 | 0.38 | 0.21 | 0.36 |
| 169 | 19.56 | O 93% | 0.36 | 0.22 | 0.14 | 0.24 |
| 170 | 19.78 | O 95% | 0.19 | 0.18 | 0.15 | 0.17 |
| 171 | 19.87 | O 96% | 0.34 | 0.35 | 0.22 | 0.30 |
| 172 | 19.91 | O 95% | 0.46 | 0.35 | 0.14 | 0.32 |
| 173 | 20.15 | O 95% | 0.44 | 0.39 | −0.02 | 0.27 |
| 174 | 20.34 | O 95% | 0.19 | 0.19 | −0.05 | 0.11 |
| 175 | 20.59 | O 95% | 0.46 | 0.21 | 0.03 | 0.23 |
| 176 | 20.72 | O 94% | 0.32 | 0.29 | −0.03 | 0.19 |
| 177 | 20.90 | O 94% | 0.32 | 0.25 | −0.07 | 0.17 |
| 178 | 20.97 | O 95% | 0.10 | 0.16 | 0.04 | 0.10 |
| 179 | 21.17 | O 95% | 0.35 | 0.32 | 0.13 | 0.27 |
| 180 | 21.49 | O 94% | 0.10 | 0.11 | 0.07 | 0.09 |
| 181 | 21.76 | O 94% | 0.47 | 0.25 | −0.20 | 0.17 |
| 182 | 21.81 | O 94% | 0.64 | 0.13 | −0.18 | 0.19 |
| 183 | 21.94 | O 94% | 0.41 | 0.15 | 0.10 | 0.22 |
| 184 | 22.07 | O 94% | 0.30 | 0.14 | −0.03 | 0.14 |
| 185 | 22.33 | O 95% | 0.23 | 0.13 | 0.07 | 0.14 |
| 186 | 22.50 | O 95% | 0.34 | 0.13 | 0.19 | 0.22 |
| 187 | 22.75 | O 94% | 0.07 | 0.03 | −0.25 | −0.05 |
| 188 | 22.93 | O 94% | 0.08 | 0.31 | −0.24 | 0.05 |
| 189 | 23.08 | O 94% | 0.07 | 0.31 | −0.15 | 0.08 |
| 190 | 23.28 | O 94% | 0.12 | 0.10 | 0.01 | 0.08 |
| 191 | 23.58 | O 95% | −0.03 | 0.36 | −0.13 | 0.07 |
| 192 | 24.20 | O 95% | −0.25 | 0.38 | −0.20 | −0.02 |

Over the whole mesh, with the branches numbered by frequency at each wave vector:

| Branch | Range (THz) | Mean γ | Its standard deviation | Heat capacity at 300 K (k) | Mostly |
| --- | --- | --- | --- | --- | --- |
| 1 | 0.15 to 0.98 | 1.06 | 0.60 | 0.999 | Sb 81% |
| 2 | 0.24 to 1.08 | 1.24 | 0.41 | 0.998 | Sb 81% |
| 3 | 0.39 to 1.13 | 1.16 | 0.39 | 0.998 | Sb 82% |
| 4 | 0.92 to 1.20 | 1.06 | 0.36 | 0.997 | Sb 82% |
| 5 | 1.01 to 1.28 | 1.07 | 0.30 | 0.997 | Sb 82% |
| 6 | 1.15 to 1.33 | 1.07 | 0.32 | 0.997 | Sb 83% |
| 7 | 1.23 to 1.41 | 1.00 | 0.32 | 0.996 | Sb 83% |
| 8 | 1.27 to 1.47 | 0.92 | 0.29 | 0.996 | Sb 83% |
| 9 | 1.37 to 1.54 | 0.86 | 0.32 | 0.995 | Sb 82% |
| 10 | 1.43 to 1.60 | 0.75 | 0.30 | 0.995 | Sb 82% |
| 11 | 1.49 to 1.65 | 0.85 | 0.21 | 0.995 | Sb 82% |
| 12 | 1.57 to 1.72 | 0.78 | 0.29 | 0.994 | Sb 81% |
| 13 | 1.63 to 1.79 | 0.84 | 0.24 | 0.994 | Sb 80% |
| 14 | 1.71 to 1.84 | 0.87 | 0.23 | 0.993 | Sb 81% |
| 15 | 1.75 to 1.87 | 0.91 | 0.22 | 0.993 | Sb 81% |
| 16 | 1.82 to 1.92 | 0.92 | 0.21 | 0.993 | Sb 80% |
| 17 | 1.88 to 1.99 | 0.97 | 0.16 | 0.992 | Sb 81% |
| 18 | 1.94 to 2.02 | 0.96 | 0.14 | 0.992 | Sb 81% |
| 19 | 1.99 to 2.08 | 0.92 | 0.14 | 0.991 | Sb 79% |
| 20 | 2.04 to 2.12 | 0.96 | 0.15 | 0.991 | Sb 80% |
| 21 | 2.11 to 2.18 | 0.98 | 0.15 | 0.990 | Sb 80% |
| 22 | 2.16 to 2.26 | 0.94 | 0.17 | 0.990 | Sb 79% |
| 23 | 2.20 to 2.33 | 0.96 | 0.19 | 0.989 | Sb 79% |
| 24 | 2.27 to 2.42 | 0.81 | 0.18 | 0.988 | Sb 79% |
| 25 | 2.32 to 2.46 | 0.86 | 0.12 | 0.988 | Sb 77% |
| 26 | 2.36 to 2.52 | 0.85 | 0.11 | 0.987 | Sb 77% |
| 27 | 2.45 to 2.57 | 0.86 | 0.12 | 0.987 | Sb 77% |
| 28 | 2.49 to 2.62 | 0.83 | 0.15 | 0.986 | Sb 75% |
| 29 | 2.54 to 2.69 | 0.78 | 0.14 | 0.985 | Sb 72% |
| 30 | 2.59 to 2.74 | 0.78 | 0.17 | 0.985 | Sb 70% |
| 31 | 2.69 to 2.82 | 0.77 | 0.13 | 0.984 | Sb 70% |
| 32 | 2.78 to 2.87 | 0.68 | 0.11 | 0.983 | Sb 67% |
| 33 | 2.82 to 2.93 | 0.70 | 0.10 | 0.983 | Sb 68% |
| 34 | 2.90 to 2.98 | 0.70 | 0.10 | 0.982 | Sb 70% |
| 35 | 2.96 to 3.08 | 0.67 | 0.09 | 0.981 | Sb 67% |
| 36 | 3.02 to 3.13 | 0.65 | 0.11 | 0.980 | Sb 67% |
| 37 | 3.09 to 3.21 | 0.65 | 0.07 | 0.979 | Sb 66% |
| 38 | 3.16 to 3.26 | 0.71 | 0.08 | 0.978 | Sb 68% |
| 39 | 3.24 to 3.33 | 0.71 | 0.09 | 0.977 | Sb 67% |
| 40 | 3.30 to 3.38 | 0.67 | 0.09 | 0.977 | Sb 67% |
| 41 | 3.36 to 3.44 | 0.66 | 0.11 | 0.976 | Sb 67% |
| 42 | 3.40 to 3.51 | 0.66 | 0.08 | 0.975 | Sb 65% |
| 43 | 3.47 to 3.55 | 0.59 | 0.11 | 0.974 | Sb 63% |
| 44 | 3.54 to 3.65 | 0.58 | 0.11 | 0.973 | Sb 62% |
| 45 | 3.63 to 3.75 | 0.59 | 0.08 | 0.972 | Sb 65% |
| 46 | 3.73 to 3.83 | 0.62 | 0.07 | 0.970 | Sb 65% |
| 47 | 3.79 to 3.88 | 0.60 | 0.09 | 0.969 | Sb 63% |
| 48 | 3.86 to 3.97 | 0.56 | 0.10 | 0.968 | Sb 60% |
| 49 | 3.91 to 4.04 | 0.57 | 0.10 | 0.967 | Sb 63% |
| 50 | 3.96 to 4.08 | 0.56 | 0.11 | 0.966 | Sb 64% |
| 51 | 4.04 to 4.16 | 0.61 | 0.12 | 0.965 | Sb 62% |
| 52 | 4.12 to 4.21 | 0.51 | 0.09 | 0.964 | Sb 59% |
| 53 | 4.18 to 4.28 | 0.51 | 0.07 | 0.963 | Sb 61% |
| 54 | 4.22 to 4.33 | 0.48 | 0.08 | 0.962 | Sb 62% |
| 55 | 4.28 to 4.37 | 0.49 | 0.08 | 0.961 | Sb 60% |
| 56 | 4.34 to 4.44 | 0.46 | 0.09 | 0.960 | Sb 60% |
| 57 | 4.42 to 4.51 | 0.42 | 0.10 | 0.959 | Sb 60% |
| 58 | 4.47 to 4.56 | 0.46 | 0.07 | 0.958 | Sb 62% |
| 59 | 4.52 to 4.62 | 0.45 | 0.07 | 0.957 | Sb 61% |
| 60 | 4.59 to 4.72 | 0.47 | 0.07 | 0.955 | Sb 62% |
| 61 | 4.63 to 4.76 | 0.48 | 0.08 | 0.954 | Sb 62% |
| 62 | 4.69 to 4.83 | 0.46 | 0.09 | 0.953 | Sb 62% |
| 63 | 4.77 to 4.88 | 0.49 | 0.08 | 0.952 | Sb 60% |
| 64 | 4.82 to 4.94 | 0.49 | 0.09 | 0.951 | Sb 59% |
| 65 | 4.88 to 5.03 | 0.41 | 0.08 | 0.949 | Sb 58% |
| 66 | 4.93 to 5.07 | 0.44 | 0.07 | 0.948 | Sb 60% |
| 67 | 5.00 to 5.12 | 0.43 | 0.05 | 0.947 | Sb 57% |
| 68 | 5.11 to 5.19 | 0.45 | 0.05 | 0.945 | Sb 56% |
| 69 | 5.18 to 5.26 | 0.47 | 0.08 | 0.944 | Sb 54% |
| 70 | 5.23 to 5.34 | 0.51 | 0.06 | 0.943 | Sb 56% |
| 71 | 5.28 to 5.39 | 0.50 | 0.08 | 0.941 | Sb 55% |
| 72 | 5.37 to 5.47 | 0.50 | 0.09 | 0.940 | Sb 50% |
| 73 | 5.45 to 5.56 | 0.38 | 0.07 | 0.938 | Sb 47% |
| 74 | 5.53 to 5.59 | 0.32 | 0.08 | 0.937 | Sb 50% |
| 75 | 5.58 to 5.67 | 0.30 | 0.08 | 0.935 | Sb 48% |
| 76 | 5.66 to 5.78 | 0.28 | 0.06 | 0.933 | Sb 47% |
| 77 | 5.71 to 5.82 | 0.31 | 0.08 | 0.932 | Sb 46% |
| 78 | 5.77 to 5.88 | 0.31 | 0.08 | 0.930 | Sb 46% |
| 79 | 5.86 to 5.95 | 0.38 | 0.06 | 0.929 | Sb 50% |
| 80 | 5.90 to 6.02 | 0.33 | 0.07 | 0.928 | Sb 52% |
| 81 | 5.99 to 6.08 | 0.27 | 0.07 | 0.926 | Sb 55% |
| 82 | 6.04 to 6.13 | 0.27 | 0.08 | 0.925 | Sb 60% |
| 83 | 6.08 to 6.18 | 0.31 | 0.05 | 0.923 | Sb 55% |
| 84 | 6.13 to 6.34 | 0.37 | 0.08 | 0.920 | O 47% |
| 85 | 6.28 to 6.43 | 0.34 | 0.10 | 0.918 | O 49% |
| 86 | 6.37 to 6.51 | 0.35 | 0.08 | 0.916 | O 52% |
| 87 | 6.45 to 6.59 | 0.34 | 0.07 | 0.914 | O 54% |
| 88 | 6.61 to 6.73 | 0.45 | 0.05 | 0.910 | O 50% |
| 89 | 6.68 to 6.81 | 0.35 | 0.09 | 0.908 | O 54% |
| 90 | 6.75 to 6.86 | 0.33 | 0.06 | 0.906 | O 54% |
| 91 | 6.84 to 6.93 | 0.33 | 0.04 | 0.905 | O 54% |
| 92 | 6.93 to 7.03 | 0.39 | 0.07 | 0.902 | O 54% |
| 93 | 7.02 to 7.09 | 0.30 | 0.05 | 0.900 | O 50% |
| 94 | 7.09 to 7.16 | 0.25 | 0.03 | 0.898 | Sb 55% |
| 95 | 7.17 to 7.38 | 0.25 | 0.06 | 0.894 | O 52% |
| 96 | 7.33 to 7.48 | 0.24 | 0.08 | 0.891 | O 58% |
| 97 | 7.50 to 7.57 | 0.18 | 0.08 | 0.887 | O 63% |
| 98 | 7.58 to 7.71 | 0.09 | 0.08 | 0.884 | O 66% |
| 99 | 7.70 to 7.81 | 0.05 | 0.08 | 0.881 | O 66% |
| 100 | 7.78 to 7.92 | 0.02 | 0.07 | 0.879 | O 64% |
| 101 | 7.89 to 7.99 | 0.27 | 0.09 | 0.875 | O 68% |
| 102 | 7.97 to 8.12 | 0.19 | 0.12 | 0.873 | O 70% |
| 103 | 8.07 to 8.20 | 0.29 | 0.10 | 0.870 | O 70% |
| 104 | 8.18 to 8.30 | 0.24 | 0.06 | 0.867 | O 68% |
| 105 | 8.28 to 8.40 | 0.28 | 0.06 | 0.864 | O 68% |
| 106 | 8.45 to 8.60 | 0.21 | 0.04 | 0.859 | O 68% |
| 107 | 8.57 to 8.66 | 0.20 | 0.05 | 0.856 | O 76% |
| 108 | 8.62 to 8.81 | 0.26 | 0.07 | 0.852 | O 76% |
| 109 | 8.76 to 8.94 | 0.27 | 0.09 | 0.848 | O 79% |
| 110 | 8.86 to 9.15 | 0.32 | 0.06 | 0.843 | O 81% |
| 111 | 9.08 to 9.22 | 0.34 | 0.06 | 0.839 | O 80% |
| 112 | 9.19 to 9.38 | 0.34 | 0.06 | 0.835 | O 80% |
| 113 | 9.31 to 9.52 | 0.36 | 0.05 | 0.831 | O 82% |
| 114 | 9.41 to 9.61 | 0.41 | 0.04 | 0.827 | O 83% |
| 115 | 9.61 to 9.82 | 0.42 | 0.09 | 0.821 | O 83% |
| 116 | 9.75 to 9.95 | 0.40 | 0.07 | 0.816 | O 84% |
| 117 | 9.95 to 10.20 | 0.36 | 0.08 | 0.810 | O 84% |
| 118 | 10.28 to 10.60 | 0.24 | 0.05 | 0.797 | O 80% |
| 119 | 10.54 to 10.84 | 0.37 | 0.06 | 0.788 | O 82% |
| 120 | 10.84 to 10.99 | 0.43 | 0.07 | 0.781 | O 78% |
| 121 | 10.99 to 11.18 | 0.31 | 0.06 | 0.775 | O 81% |
| 122 | 11.05 to 11.29 | 0.38 | 0.09 | 0.772 | O 83% |
| 123 | 11.36 to 11.52 | 0.39 | 0.06 | 0.762 | O 84% |
| 124 | 11.47 to 11.68 | 0.37 | 0.06 | 0.757 | O 85% |
| 125 | 11.60 to 11.88 | 0.37 | 0.07 | 0.752 | O 85% |
| 126 | 11.97 to 12.12 | 0.30 | 0.03 | 0.741 | O 84% |
| 127 | 12.00 to 12.33 | 0.35 | 0.05 | 0.736 | O 85% |
| 128 | 12.26 to 12.46 | 0.27 | 0.08 | 0.728 | O 86% |
| 129 | 12.44 to 12.56 | 0.46 | 0.11 | 0.724 | O 85% |
| 130 | 12.53 to 12.66 | 0.54 | 0.07 | 0.721 | O 86% |
| 131 | 12.59 to 12.79 | 0.51 | 0.10 | 0.717 | O 86% |
| 132 | 12.78 to 12.91 | 0.47 | 0.05 | 0.712 | O 86% |
| 133 | 12.89 to 12.97 | 0.36 | 0.04 | 0.708 | O 88% |
| 134 | 13.00 to 13.28 | 0.34 | 0.06 | 0.702 | O 88% |
| 135 | 13.26 to 13.42 | 0.52 | 0.04 | 0.693 | O 91% |
| 136 | 13.41 to 13.58 | 0.52 | 0.03 | 0.688 | O 90% |
| 137 | 13.53 to 13.70 | 0.47 | 0.03 | 0.684 | O 90% |
| 138 | 13.67 to 13.81 | 0.41 | 0.04 | 0.679 | O 91% |
| 139 | 13.88 to 14.03 | 0.37 | 0.06 | 0.671 | O 91% |
| 140 | 14.03 to 14.18 | 0.44 | 0.05 | 0.665 | O 89% |
| 141 | 14.24 to 14.35 | 0.42 | 0.06 | 0.658 | O 92% |
| 142 | 14.33 to 14.44 | 0.43 | 0.05 | 0.655 | O 92% |
| 143 | 14.41 to 14.57 | 0.39 | 0.05 | 0.651 | O 92% |
| 144 | 14.56 to 14.69 | 0.45 | 0.04 | 0.646 | O 92% |
| 145 | 14.68 to 14.83 | 0.42 | 0.05 | 0.642 | O 92% |
| 146 | 14.85 to 14.91 | 0.24 | 0.05 | 0.637 | O 92% |
| 147 | 14.92 to 15.04 | 0.30 | 0.02 | 0.632 | O 89% |
| 148 | 15.01 to 15.32 | 0.32 | 0.02 | 0.629 | O 89% |
| 149 | 15.26 to 15.47 | 0.25 | 0.03 | 0.619 | O 89% |
| 150 | 15.47 to 15.69 | 0.24 | 0.02 | 0.611 | O 93% |
| 151 | 15.76 to 15.94 | 0.05 | 0.07 | 0.601 | O 93% |
| 152 | 15.86 to 16.11 | 0.16 | 0.06 | 0.595 | O 93% |
| 153 | 16.07 to 16.21 | 0.22 | 0.08 | 0.590 | O 93% |
| 154 | 16.16 to 16.49 | 0.14 | 0.09 | 0.585 | O 92% |
| 155 | 16.28 to 16.78 | 0.16 | 0.06 | 0.577 | O 93% |
| 156 | 16.66 to 17.06 | 0.21 | 0.03 | 0.565 | O 93% |
| 157 | 17.10 to 17.29 | 0.12 | 0.04 | 0.551 | O 93% |
| 158 | 17.25 to 17.40 | 0.14 | 0.08 | 0.546 | O 94% |
| 159 | 17.39 to 17.56 | 0.16 | 0.06 | 0.541 | O 94% |
| 160 | 17.52 to 17.70 | 0.24 | 0.07 | 0.537 | O 95% |
| 161 | 17.67 to 17.91 | 0.24 | 0.06 | 0.531 | O 94% |
| 162 | 17.83 to 18.02 | 0.19 | 0.02 | 0.526 | O 94% |
| 163 | 18.07 to 18.33 | 0.27 | 0.06 | 0.516 | O 94% |
| 164 | 18.23 to 18.62 | 0.37 | 0.06 | 0.507 | O 95% |
| 165 | 18.49 to 18.73 | 0.33 | 0.03 | 0.501 | O 95% |
| 166 | 18.69 to 19.04 | 0.32 | 0.01 | 0.493 | O 94% |
| 167 | 19.01 to 19.22 | 0.36 | 0.05 | 0.484 | O 95% |
| 168 | 19.22 to 19.48 | 0.30 | 0.06 | 0.477 | O 94% |
| 169 | 19.40 to 19.68 | 0.27 | 0.04 | 0.470 | O 94% |
| 170 | 19.75 to 19.88 | 0.24 | 0.03 | 0.460 | O 95% |
| 171 | 19.82 to 19.99 | 0.23 | 0.04 | 0.457 | O 95% |
| 172 | 19.93 to 20.15 | 0.28 | 0.04 | 0.452 | O 95% |
| 173 | 20.15 to 20.34 | 0.27 | 0.04 | 0.447 | O 95% |
| 174 | 20.30 to 20.59 | 0.21 | 0.04 | 0.440 | O 95% |
| 175 | 20.51 to 20.80 | 0.21 | 0.03 | 0.432 | O 95% |
| 176 | 20.71 to 20.94 | 0.18 | 0.03 | 0.427 | O 94% |
| 177 | 20.88 to 21.12 | 0.16 | 0.02 | 0.421 | O 94% |
| 178 | 20.98 to 21.30 | 0.16 | 0.03 | 0.416 | O 94% |
| 179 | 21.18 to 21.41 | 0.20 | 0.04 | 0.411 | O 95% |
| 180 | 21.41 to 21.71 | 0.13 | 0.03 | 0.404 | O 94% |
| 181 | 21.66 to 21.83 | 0.16 | 0.02 | 0.398 | O 94% |
| 182 | 21.81 to 21.97 | 0.22 | 0.03 | 0.393 | O 94% |
| 183 | 21.94 to 22.07 | 0.18 | 0.06 | 0.390 | O 94% |
| 184 | 22.04 to 22.30 | 0.17 | 0.04 | 0.385 | O 95% |
| 185 | 22.25 to 22.47 | 0.14 | 0.05 | 0.378 | O 94% |
| 186 | 22.43 to 22.61 | 0.11 | 0.04 | 0.374 | O 94% |
| 187 | 22.75 to 22.90 | 0.01 | 0.03 | 0.364 | O 94% |
| 188 | 22.93 to 23.12 | 0.05 | 0.02 | 0.359 | O 94% |
| 189 | 23.06 to 23.26 | 0.06 | 0.02 | 0.355 | O 94% |
| 190 | 23.29 to 23.55 | 0.05 | 0.02 | 0.347 | O 94% |
| 191 | 23.55 to 23.92 | 0.06 | 0.01 | 0.340 | O 94% |
| 192 | 24.15 to 24.30 | −0.02 | 0.01 | 0.325 | O 94% |

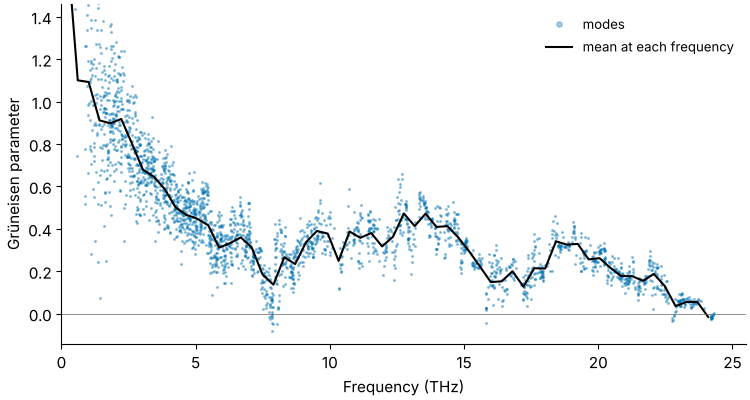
The volume Grüneisen parameters of 2,500 modes of S1 picked at random from the mesh, of which 12 lie outside the plot. A positive one softens as the crystal swells. Modes with a negative one hold 1.0% of the heat capacity at 300 K.

### Expansion to first order

Warming at a fixed cell builds up a thermal pressure, positive in compression, whose slope with temperature is Σ c·γᵢ/V over the modes, where c is a mode's heat capacity. Letting the cell yield turns that into α = S·Σ c·γ/V. At 300 K, Cv = 2.3858 k per atom and V = 16.701 Å³ per atom, so Cv/V = 1.9723 MPa/K.

| Direction | γ, weighted by heat capacity | Thermal pressure's slope (MPa/K) | α (10⁻⁶/K) |
| --- | --- | --- | --- |
| xx | 0.530 | 1.045 | 8.43 |
| yy | 0.440 | 0.868 | 9.20 |
| zz | 0.495 | 0.975 | 18.96 |
| yz | 0.008 | 0.015 | 5.61 |
| xz | 0.092 | 0.181 | 3.83 |
| xy | 0.049 | 0.098 | 5.74 |

The first three add up to a volume coefficient of 36.6×10⁻⁶/K, and the shears are engineering strains. The tensor's principal values are 5.9, 10.4, 20.3×10⁻⁶/K. Zero-point motion alone swells the static cell by 0.59% in volume. The heat capacity at constant pressure adds T·V·α·C·α, which is 0.0133 k per atom at 300 K.

| T (K) | γ = αBV/Cv | α along a (10⁻⁶/K) | along b | along c | α volume | Volume over the static one (%) | Cp (J/(K mol of atoms)) |
| --- | --- | --- | --- | --- | --- | --- | --- |
| 30 | 0.916 | 1.48 | 1.99 | 5.96 | 8.96 | 0.604 | 2.534 |
| 40 | 0.851 | 2.12 | 2.91 | 8.45 | 12.73 | 0.615 | 3.874 |
| 50 | 0.796 | 2.69 | 3.68 | 10.50 | 15.87 | 0.629 | 5.167 |
| 75 | 0.697 | 3.84 | 5.08 | 14.06 | 21.55 | 0.677 | 8.016 |
| 100 | 0.635 | 4.75 | 6.05 | 16.19 | 25.30 | 0.735 | 10.328 |
| 125 | 0.594 | 5.49 | 6.81 | 17.54 | 28.03 | 0.802 | 12.252 |
| 150 | 0.563 | 6.13 | 7.45 | 18.43 | 30.14 | 0.875 | 13.895 |
| 200 | 0.521 | 7.14 | 8.46 | 19.47 | 33.19 | 1.034 | 16.541 |
| 250 | 0.495 | 7.89 | 9.19 | 19.98 | 35.21 | 1.205 | 18.503 |
| 300 | 0.478 | 8.43 | 9.71 | 20.25 | 36.59 | 1.385 | 19.947 |
| 350 | 0.466 | 8.82 | 10.09 | 20.40 | 37.55 | 1.570 | 21.014 |
| 400 | 0.457 | 9.11 | 10.36 | 20.49 | 38.24 | 1.760 | 21.813 |
| 450 | 0.451 | 9.33 | 10.57 | 20.55 | 38.75 | 1.953 | 22.422 |
| 500 | 0.447 | 9.50 | 10.73 | 20.59 | 39.13 | 2.147 | 22.894 |
| 600 | 0.440 | 9.73 | 10.95 | 20.63 | 39.66 | 2.541 | 23.569 |
| 700 | 0.437 | 9.88 | 11.09 | 20.66 | 39.99 | 2.940 | 24.019 |
| 800 | 0.434 | 9.98 | 11.19 | 20.67 | 40.21 | 3.341 | 24.339 |
| 900 | 0.432 | 10.05 | 11.25 | 20.68 | 40.36 | 3.744 | 24.578 |
| 1000 | 0.431 | 10.10 | 11.30 | 20.68 | 40.48 | 4.148 | 24.765 |

Under 30 K the mesh is too coarse for the few modes that count.

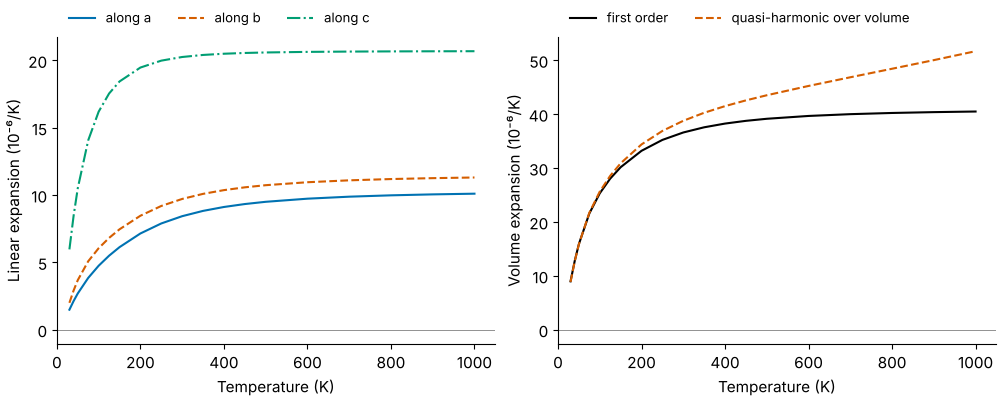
The coefficients of thermal expansion of S1, along the conventional cell's axes to first order (left) and of its volume (right). The quasi-harmonic curve ends where its least free energy leaves the volumes in the fit, or at 1,000 K.

### The quasi-harmonic approximation over volume

At each of these volumes the cell's shape and the atoms were relaxed in the static potential, and the phonons were calculated again. Energies are in meV per atom, the static one being measured from the static minimum.

| Change (%) | Volume (Å³/atom) | Static energy | Static pressure (GPa) | Lowest mode (THz) | Mean (THz) | Phonons' free energy at 0 K | 300 K | 600 K | 900 K | In the fit |
| --- | --- | --- | --- | --- | --- | --- | --- | --- | --- | --- |
| −3.5 | 16.117 | 1.77 | 1.000 | 0.16 | 9.614 | 59.64 | 20.71 | −81.87 | −221.76 | yes |
| −2.0 | 16.367 | 0.56 | 0.548 | 0.16 | 9.578 | 59.42 | 20.25 | −82.69 | −222.97 | yes |
| −1.0 | 16.534 | 0.14 | 0.266 | 0.15 | 9.551 | 59.25 | 19.88 | −83.38 | −223.98 | yes |
| 0.0 | 16.701 | 0.00 | 0.000 | 0.14 | 9.525 | 59.09 | 19.51 | −84.06 | −224.98 | yes |
| 1.0 | 16.868 | 0.13 | −0.249 | 0.14 | 9.500 | 58.93 | 19.13 | −84.75 | −226.00 | yes |
| 2.0 | 17.035 | 0.51 | −0.481 | 0.14 | 9.475 | 58.78 | 18.76 | −85.44 | −227.02 | yes |
| 3.5 | 17.286 | 1.52 | −0.802 | 0.12 | 9.437 | 58.55 | 18.20 | −86.48 | −228.55 | yes |
| 5.0 | 17.536 | 3.01 | −1.092 | 0.11 | 9.402 | 58.33 | 17.66 | −87.46 | −230.00 | yes |
| 7.0 | 17.870 | 5.65 | −1.434 | 0.11 | 9.356 | 58.04 | 16.94 | −88.80 | −231.97 | yes |
| 9.5 | 18.288 | 9.87 | −1.796 | 0.09 | 9.303 | 57.71 | 16.11 | −90.34 | −234.25 | yes |

The static energy is fitted by a third-order Birch–Murnaghan curve, which gives the calculated pressures within 0.02 GPa, and the phonons' free energy by a parabola, which misses it at 300 K by at most 0.055 meV per atom. Their sum F is least at the equilibrium volume. There B = V·∂²F/∂V², α = (∂s/∂V)/B with s the entropy, and Cp = Cv + T·V·B·α².

| T (K) | Volume (Å³/atom) | B (GPa) | α volume (10⁻⁶/K) | The same to first order | Cp (J/(K mol of atoms)) |
| --- | --- | --- | --- | --- | --- |
| 0 | 16.7999 | 25.1 | 0.0 | 0.0 | 0.000 |
| 50 | 16.8053 | 25.0 | 15.8 | 15.9 | 5.191 |
| 75 | 16.8135 | 24.9 | 21.7 | 21.6 | 8.040 |
| 100 | 16.8238 | 24.8 | 25.6 | 25.3 | 10.351 |
| 125 | 16.8352 | 24.7 | 28.5 | 28.0 | 12.275 |
| 150 | 16.8477 | 24.6 | 30.9 | 30.1 | 13.918 |
| 200 | 16.8754 | 24.3 | 34.4 | 33.2 | 16.564 |
| 250 | 16.9052 | 24.0 | 36.9 | 35.2 | 18.527 |
| 300 | 16.9372 | 23.8 | 38.8 | 36.6 | 19.971 |
| 350 | 16.9709 | 23.5 | 40.2 | 37.6 | 21.039 |
| 400 | 17.0056 | 23.2 | 41.5 | 38.2 | 21.839 |
| 450 | 17.0414 | 22.9 | 42.5 | 38.7 | 22.449 |
| 500 | 17.0778 | 22.6 | 43.5 | 39.1 | 22.925 |
| 600 | 17.1538 | 22.1 | 45.2 | 39.7 | 23.607 |
| 700 | 17.2330 | 21.5 | 46.8 | 40.0 | 24.071 |
| 800 | 17.3156 | 20.9 | 48.4 | 40.2 | 24.407 |
| 900 | 17.4008 | 20.3 | 50.0 | 40.4 | 24.668 |
| 1000 | 17.4892 | 19.7 | 51.7 | 40.5 | 24.882 |

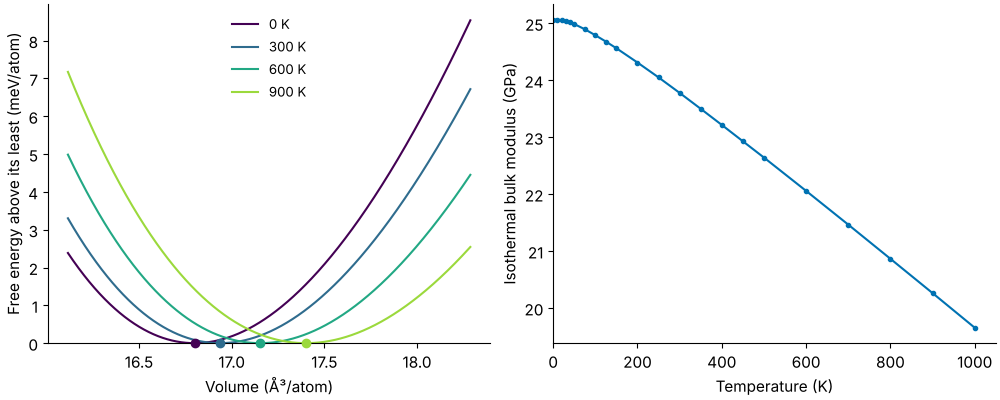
The fitted quasi-harmonic free energy of S1 against volume, each curve measured from its own lowest value, with a dot on each minimum that lies inside the range (left). The bulk modulus is the curvature at the minimum (right).

### Error bars

The first-order calculation was repeated with a supercell of 1024 atoms, a mesh of 6×6×4 and strains of ±1.0%. Its lowest mode is 0.14 THz. At 300 K the two runs give the following.

| Run | α along a (10⁻⁶/K) | along b | along c | α volume | γ = αBV/Cv | Static B (GPa) | Cp (J/(K mol of atoms)) | Entropy (J/(K mol of atoms)) |
| --- | --- | --- | --- | --- | --- | --- | --- | --- |
| Main | 8.43 | 9.71 | 20.25 | 36.59 | 0.48 | 25.74 | 19.95 | 25.07 |
| Repeated | 8.66 | 10.25 | 21.16 | 37.80 | 0.49 | 25.72 | 19.95 | 25.08 |

The fit over volume was repeated without an outer volume.

| Fit | B (GPa) | α volume (10⁻⁶/K) |
| --- | --- | --- |
| All volumes | 23.78 | 38.76 |
| Without the smallest | 24.08 | 39.47 |
| Without the largest | 23.49 | 39.42 |

The potential was tested against r²SCAN+rVV10 in a cell of 64 atoms of S1, at rest and with every atom moved at random by about 0.06 Å along each axis, one way and then the opposite way. The part of the forces that changes sign is harmonic, and the part that keeps its sign is anharmonic.

| Part | DFT's rms force (eV/Å) | The potential's over DFT's, by least squares | Rms miss |
| --- | --- | --- | --- |
| Harmonic | 1.0973 | 0.99 | 3% |
| Anharmonic | 0.3123 | 0.99 | 2% |

Scaling each set of constants to match DFT gives a further row. The expansion goes as the cubic constants over the square of the harmonic ones, γ as their plain ratio, B as the harmonic ones, and the entropy as −1.5R times their logarithm.

| Value | Source | Arithmetic | Change |
| --- | --- | --- | --- |
| Volume expansion, first order (10⁻⁶/K) | supercell, mesh and strain | 37.80 − 36.59 | 1.21 |
| Volume expansion, first order (10⁻⁶/K) | the two theories | 38.76 − 36.59 | 2.17 |
| Volume expansion, first order (10⁻⁶/K) | the overall force ratio to DFT | 36.59 × (0.99²/0.99 − 1) | −0.37 |
| Volume expansion, quasi-harmonic over volume (10⁻⁶/K) | the two theories | 36.59 − 38.76 | −2.17 |
| Volume expansion, quasi-harmonic over volume (10⁻⁶/K) | the fit's range | 39.47 − 38.76 | 0.71 |
| Volume expansion, quasi-harmonic over volume (10⁻⁶/K) | the overall force ratio to DFT | 38.76 × (0.99²/0.99 − 1) | −0.39 |
| Grüneisen parameter, αBV/Cv | supercell, mesh and strain | 0.49 − 0.48 | 0.01 |
| Grüneisen parameter, αBV/Cv | the two theories | 2.17 × 0.0131, which is BV/Cv in 10⁶ K | 0.03 |
| Grüneisen parameter, αBV/Cv | the overall force ratio to DFT | 0.48 × (0.99/0.99 − 1) | 0.00 |
| Cp (J/(K mol of atoms)) | supercell, mesh and strain | 19.95 − 19.95 | 0.00 |
| Cp (J/(K mol of atoms)) | the expansion's bar | 2 × 2.51/36.59 × 0.11, which is Cp − Cv | 0.02 |
| Vibrational entropy (J/(K mol of atoms)) | supercell, mesh and strain | 25.08 − 25.07 | 0.01 |
| Vibrational entropy (J/(K mol of atoms)) | the overall force ratio to DFT | 1.5R × ln 0.99 | −0.13 |
| Static bulk modulus (GPa) | supercell, mesh and strain | 25.72 − 25.74 | −0.02 |
| Static bulk modulus (GPa) | the overall force ratio to DFT | 25.74 × (1/0.99 − 1) | 0.26 |
| Bulk modulus, quasi-harmonic over volume (GPa) | the fit's range | 24.08 − 23.78 | 0.30 |
| Bulk modulus, quasi-harmonic over volume (GPa) | the overall force ratio to DFT | 23.78 × (1/0.99 − 1) | 0.24 |

A value's bar is the root of the sum of the squares of its changes, and at least one in the last place that is printed.

## The polymorph's values

| At 300 K | Value | Error bar | The bar covers |
| --- | --- | --- | --- |
| Volume expansion, first order (10⁻⁶/K) | 36.6 | ±2.5 | supercell, mesh and strain; the two theories; the overall force ratio to DFT |
| Volume expansion, quasi-harmonic over volume (10⁻⁶/K) | 38.8 | ±2.3 | the two theories; the fit's range; the overall force ratio to DFT |
| Grüneisen parameter, αBV/Cv | 0.48 | ±0.03 | supercell, mesh and strain; the two theories; the overall force ratio to DFT |
| Cp (J/(K mol of atoms)) | 19.95 | ±0.02 | supercell, mesh and strain; the expansion's bar |
| Vibrational entropy (J/(K mol of atoms)) | 25.07 | ±0.13 | supercell, mesh and strain; the overall force ratio to DFT |
| Static bulk modulus (GPa) | 25.7 | ±0.3 | supercell, mesh and strain; the overall force ratio to DFT |
| Bulk modulus, quasi-harmonic over volume (GPa) | 23.8 | ±0.4 | the fit's range; the overall force ratio to DFT |
| Cp (J/(g K)) | 0.349 | ±0.001 | supercell, mesh and strain; the expansion's bar |
| Debye temperature of the hot limit, from the mean square frequency (K) | 721 | not calculated | nothing |

The linear expansion of S1 at 300 K, to first order and in 10⁻⁶/K, is:

| Run | Along a | Along b | Along c | Least principal value | Middle | Greatest |
| --- | --- | --- | --- | --- | --- | --- |
| Main | 8.4 | 9.7 | 20.3 | 5.9 | 10.4 | 20.3 |
| Repeated with other settings | 8.7 | 10.2 | 21.2 | 5.9 | 10.7 | 21.2 |

As a test, six supercells were drawn from the harmonic phonons' own distribution of displacements, with zero-point motion. This is the rms force that the harmonic constants miss in them, as a share of the whole, at the first of 100, 300 and 600 K where it passes 40%. The test's supercell is smaller than the phonons', and has harmonic constants of its own. A large share need not shift an element's mean frequency much.

| T (K) | All atoms of S1 | O | Zn | Sb |
| --- | --- | --- | --- | --- |
| 600 | 36% | 36% | 47% | 35% |

No bar covers anharmonicity beyond the quasi-harmonic level or the functional's error. The test against DFT enters only as overall ratios of the forces in a fixed cell, and strains nothing, so the potential's error can be far over these bars, most of all in the bulk modulus. For Zn in S1 47% of the rms force isn't harmonic at 600 K, so that element's motion is rough from there. No separate long-range electric term is added to the phonons, so the splitting of longitudinal from transverse optical modes is missing at Γ and rough near it. Values above room temperature assume that the phase survives.
